# Carrier masses and polarons: Be6Si2SeCl24, polymorph F2

The bands are VASP's, in r²SCAN, with a Hubbard U where the polymorph has one.

The nominal charges in Be6Si2SeCl24 are Be +2, Si +4, Se +4 and Cl -1.

## Carrier masses and polarons of Be6Si2SeCl24 (F2)

The values are those of state F2-1, which stands for the polymorph.

### The bands

The cell, in Å, is the one relaxed in r²SCAN+rVV10, with 33 atoms. Tensors below are in its Cartesian frame, directions in square brackets are the nearest short multiples of its vectors, within 8°, and k-points are fractions of its reciprocal vectors.

```
    6.1287     0.0132     0.0025
    1.7104     9.4179     0.0008
    0.5834     3.1070    13.8295
```

The density was found in r²SCAN without spin–orbit coupling, in VASP, with plane waves to 500 eV on a 4×3×2 mesh. rVV10, which serves the forces, is left out.

VASP printed these iterations, with the energy, its change and the residuals:

```
       N       E                     dE             d eps       ncg     rms          rms(c)
DAV:   1    -0.248191952932E+03   -0.24819E+03   -0.56178E+00  3920   0.846E+00    0.482E+00
DAV:   2    -0.248155927012E+03    0.36026E-01   -0.16550E-01  4136   0.125E+00    0.299E+00
DAV:   3    -0.248153572246E+03    0.23548E-02   -0.98870E-02  4144   0.886E-01    0.419E-01
DAV:   4    -0.248152995602E+03    0.57664E-03   -0.14505E-02  4240   0.387E-01    0.261E-01
DAV:   5    -0.248152620367E+03    0.37523E-03   -0.31466E-03  4184   0.142E-01    0.154E-01
DAV:   6    -0.248152570106E+03    0.50262E-04   -0.41629E-04  4344   0.618E-02    0.591E-02
DAV:   7    -0.248152506279E+03    0.63826E-04   -0.18371E-04  3704   0.574E-02    0.254E-02
DAV:   8    -0.248152507915E+03   -0.16359E-05   -0.14160E-04  3312   0.332E-02    0.253E-02
DAV:   9    -0.248152502387E+03    0.55284E-05   -0.17033E-05  2320   0.166E-02
   1 F= -.24815250E+03 E0= -.24815250E+03  d E =-.184918E-17
```

Transport needs the bands' slopes within a few kT of each edge, which a uniform mesh smooths over where a valley is narrow. So the levels were found on an 8×6×4 mesh. No band bends sharply enough near an edge to need a finer spacing there. The mesh has 100 distinct k-points. 11 valence and 3 conduction bands come within 1.2 eV of the edges, and BoltzTraP2 fitted each by a Fourier series that reaches 102 Å in real space. The density, the levels and the fit took 1580 s on 16 CPUs (AMD EPYC).

These are the levels in eV that VASP returned at those k-points, beginning with the nearest to either edge. V1 is the highest valence level and C1 the lowest conduction level.

| k | V3 | V2 | V1 | C1 | C2 | C3 |
| --- | --- | --- | --- | --- | --- | --- |
| (0.5, 0, 0.5) | −0.0222 | −0.0133 | 0.2040 | 3.2042 | 3.4635 | 4.4525 |
| (0, 0.5, 0) | −0.2020 | −0.1045 | 0.3135 | 3.2518 | 3.5223 | 4.3838 |
| (0, 0.5, 0.25) | −0.2022 | −0.1045 | 0.3132 | 3.2518 | 3.5218 | 4.3838 |
| (0.5, 0, 0.25) | −0.0244 | −0.0143 | 0.2044 | 3.2047 | 3.4638 | 4.4524 |
| (0, 0.5, 0.5) | −0.2025 | −0.1047 | 0.3128 | 3.2518 | 3.5213 | 4.3839 |
| (0.5, 0, 0) | −0.0261 | −0.0159 | 0.2048 | 3.2052 | 3.4640 | 4.4524 |
| (0, 0.333, −0.25) | −0.1980 | −0.1042 | 0.3105 | 3.2508 | 3.5229 | 4.3863 |
| (0, 0.333, 0) | −0.1979 | −0.1047 | 0.3099 | 3.2513 | 3.5230 | 4.3862 |
| (0, 0.333, 0.5) | −0.1990 | −0.1035 | 0.3098 | 3.2506 | 3.5221 | 4.3864 |
| (0.5, 0.167, 0.5) | −0.0280 | −0.0127 | 0.2031 | 3.2080 | 3.4659 | 4.4516 |
| (0.5, 0.167, 0.25) | −0.0302 | −0.0144 | 0.2034 | 3.2083 | 3.4662 | 4.4516 |
| (0.5, 0.167, −0.25) | −0.0269 | −0.0144 | 0.2033 | 3.2084 | 3.4657 | 4.4516 |
| (0, 0.333, 0.25) | −0.1991 | −0.1040 | 0.3092 | 3.2512 | 3.5222 | 4.3863 |
| (0.5, 0.167, 0) | −0.0291 | −0.0162 | 0.2036 | 3.2087 | 3.4660 | 4.4516 |
| (0.375, 0, 0.5) | −0.0473 | −0.0313 | 0.2283 | 3.2093 | 3.4714 | 4.4463 |
| (0.375, 0, 0.25) | −0.0511 | −0.0304 | 0.2274 | 3.2099 | 3.4719 | 4.4461 |
| (0.375, 0, −0.25) | −0.0479 | −0.0338 | 0.2290 | 3.2099 | 3.4712 | 4.4463 |
| (0.375, 0, 0) | −0.0518 | −0.0328 | 0.2281 | 3.2105 | 3.4717 | 4.4461 |
| (0.375, −0.167, 0.5) | −0.0487 | −0.0403 | 0.2250 | 3.2115 | 3.4714 | 4.4468 |
| (0.375, −0.167, −0.25) | −0.0519 | −0.0419 | 0.2248 | 3.2119 | 3.4715 | 4.4467 |
| (0.375, −0.167, 0.25) | −0.0502 | −0.0393 | 0.2241 | 3.2120 | 3.4718 | 4.4467 |
| (0.375, −0.167, 0) | −0.0537 | −0.0406 | 0.2239 | 3.2123 | 3.4719 | 4.4466 |
| (0.125, 0.333, 0) | −0.1703 | −0.0918 | 0.3048 | 3.2463 | 3.5179 | 4.3963 |
| (0.125, 0.333, −0.25) | −0.1718 | −0.0904 | 0.3048 | 3.2458 | 3.5178 | 4.3965 |
| (0.375, 0.167, 0.5) | −0.0539 | −0.0260 | 0.2303 | 3.2139 | 3.4758 | 4.4435 |
| (0.125, 0.333, 0.25) | −0.1723 | −0.0912 | 0.3038 | 3.2462 | 3.5173 | 4.3964 |
| (0.125, 0.333, 0.5) | −0.1739 | −0.0898 | 0.3038 | 3.2457 | 3.5173 | 4.3966 |
| (0, 0.167, 0.5) | −0.1917 | −0.1006 | 0.3037 | 3.2482 | 3.5238 | 4.3912 |
| (0, 0.167, −0.25) | −0.1909 | −0.1024 | 0.3036 | 3.2491 | 3.5245 | 4.3911 |
| (0.125, 0.5, 0) | −0.1723 | −0.0954 | 0.3035 | 3.2457 | 3.5150 | 4.3959 |
| (0.125, 0.5, 0.25) | −0.1726 | −0.0959 | 0.3035 | 3.2458 | 3.5146 | 4.3959 |
| (0.375, 0.167, 0.25) | −0.0553 | −0.0268 | 0.2300 | 3.2144 | 3.4760 | 4.4434 |
| (0.375, 0.167, −0.25) | −0.0522 | −0.0279 | 0.2313 | 3.2144 | 3.4753 | 4.4436 |
| (0.375, 0.167, 0) | −0.0537 | −0.0288 | 0.2310 | 3.2148 | 3.4755 | 4.4435 |
| (0.125, 0.5, 0.5) | −0.1751 | −0.0952 | 0.3027 | 3.2457 | 3.5141 | 4.3959 |
| (0.125, 0.5, −0.25) | −0.1749 | −0.0946 | 0.3027 | 3.2456 | 3.5146 | 4.3959 |
| (0.5, 0.333, 0) | −0.0327 | −0.0189 | 0.2014 | 3.2153 | 3.4703 | 4.4499 |
| (0.5, 0.333, 0.25) | −0.0333 | −0.0195 | 0.2012 | 3.2153 | 3.4709 | 4.4500 |
| (0.5, 0.333, 0.5) | −0.0331 | −0.0177 | 0.2010 | 3.2154 | 3.4710 | 4.4501 |
| (0.5, 0.333, −0.25) | −0.0323 | −0.0171 | 0.2013 | 3.2154 | 3.4704 | 4.4499 |
| (0, 0.167, 0.25) | −0.1941 | −0.1013 | 0.3018 | 3.2495 | 3.5238 | 4.3913 |
| (0, 0.167, 0) | −0.1931 | −0.1030 | 0.3016 | 3.2504 | 3.5245 | 4.3912 |
| (0, 0, 0.5) | −0.1882 | −0.0988 | 0.3006 | 3.2470 | 3.5247 | 4.3935 |
| (0.125, 0.167, −0.25) | −0.1645 | −0.0883 | 0.2999 | 3.2434 | 3.5179 | 4.4008 |
| (0.375, −0.333, −0.25) | −0.0580 | −0.0460 | 0.2230 | 3.2181 | 3.4760 | 4.4444 |
| (0.375, −0.333, 0.5) | −0.0554 | −0.0449 | 0.2235 | 3.2182 | 3.4759 | 4.4446 |
| (0.375, −0.333, 0) | −0.0569 | −0.0449 | 0.2228 | 3.2183 | 3.4760 | 4.4444 |
| (0.375, −0.333, 0.25) | −0.0541 | −0.0441 | 0.2233 | 3.2183 | 3.4758 | 4.4445 |
| (0.5, 0.5, 0) | −0.0335 | −0.0210 | 0.2004 | 3.2185 | 3.4725 | 4.4490 |
| (0.5, 0.5, 0.25) | −0.0331 | −0.0220 | 0.2002 | 3.2187 | 3.4731 | 4.4492 |
| (0.125, 0.167, 0.5) | −0.1663 | −0.0864 | 0.2990 | 3.2425 | 3.5175 | 4.4011 |
| (0.5, 0.5, 0.5) | −0.0326 | −0.0231 | 0.1999 | 3.2189 | 3.4736 | 4.4493 |
| (0, 0, 0.25) | −0.1905 | −0.1000 | 0.2988 | 3.2484 | 3.5250 | 4.3936 |
| (0.125, 0.167, 0) | −0.1665 | −0.0894 | 0.2983 | 3.2445 | 3.5179 | 4.4007 |
| (0.125, 0.167, 0.25) | −0.1684 | −0.0875 | 0.2973 | 3.2436 | 3.5175 | 4.4010 |
| (0.375, 0.333, 0.5) | −0.0607 | −0.0302 | 0.2289 | 3.2205 | 3.4805 | 4.4413 |
| (0.375, 0.333, −0.25) | −0.0597 | −0.0306 | 0.2296 | 3.2205 | 3.4800 | 4.4413 |
| (0.125, −0.333, 0.25) | −0.1660 | −0.0987 | 0.2972 | 3.2428 | 3.5120 | 4.3999 |
| (0.375, 0.333, 0) | −0.0582 | −0.0317 | 0.2297 | 3.2206 | 3.4798 | 4.4414 |
| (0.375, 0.333, 0.25) | −0.0591 | −0.0314 | 0.2291 | 3.2206 | 3.4803 | 4.4414 |
| (0, 0, 0) | −0.1928 | −0.1010 | 0.2969 | 3.2499 | 3.5253 | 4.3938 |
| (0.125, −0.333, 0.5) | −0.1686 | −0.0982 | 0.2967 | 3.2426 | 3.5113 | 4.3998 |
| (0.125, −0.333, 0) | −0.1679 | −0.0982 | 0.2960 | 3.2432 | 3.5121 | 4.3998 |
| (0.125, −0.333, −0.25) | −0.1708 | −0.0976 | 0.2956 | 3.2430 | 3.5114 | 4.3997 |
| (0.375, 0.5, 0) | −0.0600 | −0.0395 | 0.2257 | 3.2222 | 3.4800 | 4.4417 |
| (0.375, 0.5, −0.25) | −0.0625 | −0.0396 | 0.2254 | 3.2223 | 3.4804 | 4.4417 |
| (0.375, 0.5, 0.25) | −0.0587 | −0.0397 | 0.2257 | 3.2225 | 3.4802 | 4.4419 |
| (0.375, 0.5, 0.5) | −0.0611 | −0.0398 | 0.2254 | 3.2226 | 3.4806 | 4.4418 |
| (0.25, 0, 0.5) | −0.1052 | −0.0617 | 0.2678 | 3.2230 | 3.4918 | 4.4282 |
| (0.25, −0.167, 0.5) | −0.1068 | −0.0714 | 0.2644 | 3.2236 | 3.4895 | 4.4287 |
| (0.25, 0, 0.25) | −0.1093 | −0.0607 | 0.2659 | 3.2238 | 3.4923 | 4.4281 |
| (0.25, 0, −0.25) | −0.1064 | −0.0635 | 0.2679 | 3.2240 | 3.4916 | 4.4280 |
| (0.25, −0.167, 0.25) | −0.1083 | −0.0699 | 0.2633 | 3.2242 | 3.4902 | 4.4287 |
| (0.25, −0.167, −0.25) | −0.1114 | −0.0717 | 0.2633 | 3.2244 | 3.4894 | 4.4285 |
| (0.125, 0, 0.5) | −0.1601 | −0.0884 | 0.2929 | 3.2393 | 3.5146 | 4.4049 |
| (0.25, 0, 0) | −0.1106 | −0.0624 | 0.2660 | 3.2249 | 3.4920 | 4.4278 |
| (0.25, −0.167, 0) | −0.1131 | −0.0701 | 0.2621 | 3.2250 | 3.4900 | 4.4285 |
| (0.125, 0, −0.25) | −0.1627 | −0.0897 | 0.2922 | 3.2407 | 3.5147 | 4.4046 |
| (0.125, −0.167, 0.5) | −0.1610 | −0.0949 | 0.2918 | 3.2394 | 3.5114 | 4.4043 |
| (0.125, −0.167, 0.25) | −0.1607 | −0.0953 | 0.2908 | 3.2401 | 3.5121 | 4.4044 |
| (0.125, 0, 0.25) | −0.1637 | −0.0886 | 0.2905 | 3.2405 | 3.5149 | 4.4050 |
| (0.25, 0.167, 0.5) | −0.1110 | −0.0576 | 0.2727 | 3.2275 | 3.4969 | 4.4242 |
| (0.125, −0.167, −0.25) | −0.1658 | −0.0947 | 0.2900 | 3.2405 | 3.5114 | 4.4042 |
| (0.125, 0, 0) | −0.1665 | −0.0897 | 0.2898 | 3.2419 | 3.5150 | 4.4047 |
| (0.25, 0.167, 0.25) | −0.1121 | −0.0585 | 0.2717 | 3.2282 | 3.4970 | 4.4240 |
| (0.25, 0.167, −0.25) | −0.1085 | −0.0596 | 0.2738 | 3.2282 | 3.4968 | 4.4241 |
| (0.25, −0.333, 0.5) | −0.1143 | −0.0761 | 0.2659 | 3.2287 | 3.4922 | 4.4252 |
| (0.125, −0.167, 0) | −0.1657 | −0.0950 | 0.2890 | 3.2413 | 3.5121 | 4.4043 |
| (0.25, −0.333, −0.25) | −0.1179 | −0.0757 | 0.2648 | 3.2288 | 3.4923 | 4.4251 |
| (0.25, 0.167, 0) | −0.1095 | −0.0605 | 0.2729 | 3.2289 | 3.4968 | 4.4239 |
| (0.25, −0.333, 0.25) | −0.1122 | −0.0756 | 0.2660 | 3.2289 | 3.4926 | 4.4252 |
| (0.25, −0.333, 0) | −0.1157 | −0.0751 | 0.2649 | 3.2290 | 3.4928 | 4.4251 |
| (0.25, 0.333, 0.5) | −0.1190 | −0.0618 | 0.2742 | 3.2324 | 3.4997 | 4.4207 |
| (0.25, 0.333, −0.25) | −0.1172 | −0.0625 | 0.2750 | 3.2325 | 3.4998 | 4.4208 |
| (0.25, 0.333, 0.25) | −0.1160 | −0.0634 | 0.2744 | 3.2327 | 3.4996 | 4.4206 |
| (0.25, 0.333, 0) | −0.1143 | −0.0640 | 0.2753 | 3.2328 | 3.4997 | 4.4207 |
| (0.25, 0.5, 0) | −0.1182 | −0.0708 | 0.2713 | 3.2328 | 3.4976 | 4.4212 |
| (0.25, 0.5, −0.25) | −0.1220 | −0.0701 | 0.2706 | 3.2328 | 3.4975 | 4.4211 |
| (0.25, 0.5, 0.25) | −0.1172 | −0.0711 | 0.2715 | 3.2330 | 3.4974 | 4.4212 |
| (0.25, 0.5, 0.5) | −0.1209 | −0.0705 | 0.2708 | 3.2330 | 3.4973 | 4.4211 |

BoltzTraP2 returned 0.3135 eV for the valence band's top and 3.2042 eV for the conduction band's bottom. Their difference is a gap of 2.891 eV, against 2.889 eV in the run that relaxed the cell, which had rVV10 and other settings. A semilocal gap is too narrow, and a hybrid functional widens it by mixing in exact exchange. In separate runs in our DFT code, the dielectric-dependent hybrid of r²SCAN made this state's gap 2.532 eV wider than r²SCAN did, so for transport the two sides were moved that much further apart. That matters only for carriers that heat excites across it, and leaves the masses as they are.

A series can swing between its points, so 40 further k-points beside the edges were calculated and kept out of the fit:

| k | V1 calculated | V1 fitted | C1 calculated | C1 fitted |
| --- | --- | --- | --- | --- |
| (0.004, 0.322, −0.011) | 0.3096 | 0.3096 | 3.2513 | 3.2513 |
| (−0.02, 0.325, 0.028) | 0.3083 | 0.3083 | 3.2508 | 3.2508 |
| (−0.012, 0.365, −0.071) | 0.3108 | 0.3108 | 3.2511 | 3.2512 |
| (−0.051, 0.392, 0.057) | 0.3086 | 0.3087 | 3.2499 | 3.2499 |
| (0.004, 0.322, −0.261) | 0.3103 | 0.3102 | 3.2507 | 3.2507 |
| (−0.02, 0.325, −0.222) | 0.3092 | 0.3092 | 3.2503 | 3.2503 |
| (−0.012, 0.365, −0.321) | 0.3109 | 0.3109 | 3.2508 | 3.2508 |
| (−0.051, 0.392, −0.193) | 0.3093 | 0.3093 | 3.2497 | 3.2497 |
| (0.004, 0.488, −0.011) | 0.3135 | 0.3135 | 3.2517 | 3.2518 |
| (−0.02, 0.491, 0.028) | 0.3132 | 0.3132 | 3.2516 | 3.2516 |
| (−0.012, −0.468, −0.071) | 0.3133 | 0.3133 | 3.2517 | 3.2518 |
| (−0.051, −0.441, 0.057) | 0.3123 | 0.3123 | 3.2508 | 3.2509 |
| (0.004, 0.488, 0.239) | 0.3131 | 0.3132 | 3.2518 | 3.2518 |
| (−0.02, 0.491, 0.278) | 0.3127 | 0.3127 | 3.2516 | 3.2516 |
| (−0.012, −0.468, 0.179) | 0.3133 | 0.3133 | 3.2517 | 3.2517 |
| (−0.051, −0.441, 0.307) | 0.3118 | 0.3118 | 3.2507 | 3.2507 |
| (0.004, 0.488, 0.489) | 0.3128 | 0.3128 | 3.2518 | 3.2518 |
| (−0.02, 0.491, −0.472) | 0.3125 | 0.3125 | 3.2516 | 3.2516 |
| (−0.012, −0.468, 0.429) | 0.3128 | 0.3128 | 3.2517 | 3.2517 |
| (−0.051, −0.441, −0.443) | 0.3115 | 0.3115 | 3.2509 | 3.2509 |
| (−0.496, −0.012, −0.011) | 0.2048 | 0.2048 | 3.2052 | 3.2052 |
| (0.48, −0.009, 0.028) | 0.2054 | 0.2054 | 3.2053 | 3.2053 |
| (0.488, 0.032, −0.071) | 0.2051 | 0.2051 | 3.2054 | 3.2054 |
| (0.449, 0.059, 0.057) | 0.2097 | 0.2097 | 3.2068 | 3.2068 |
| (−0.496, −0.012, 0.239) | 0.2045 | 0.2045 | 3.2048 | 3.2048 |
| (0.48, −0.009, 0.278) | 0.2049 | 0.2049 | 3.2047 | 3.2048 |
| (0.488, 0.032, 0.179) | 0.2048 | 0.2048 | 3.2051 | 3.2051 |
| (0.449, 0.059, 0.307) | 0.2091 | 0.2091 | 3.2061 | 3.2061 |
| (−0.496, −0.012, 0.489) | 0.2041 | 0.2040 | 3.2042 | 3.2042 |
| (0.48, −0.009, −0.472) | 0.2048 | 0.2047 | 3.2043 | 3.2043 |
| (0.488, 0.032, 0.429) | 0.2043 | 0.2043 | 3.2045 | 3.2045 |
| (0.449, 0.059, −0.443) | 0.2093 | 0.2093 | 3.2058 | 3.2058 |
| (−0.496, 0.155, −0.011) | 0.2037 | 0.2037 | 3.2082 | 3.2082 |
| (0.48, 0.158, 0.028) | 0.2050 | 0.2050 | 3.2087 | 3.2087 |
| (0.488, 0.199, −0.071) | 0.2039 | 0.2039 | 3.2101 | 3.2101 |
| (0.449, 0.226, 0.057) | 0.2092 | 0.2092 | 3.2124 | 3.2124 |
| (−0.496, 0.155, 0.239) | 0.2035 | 0.2035 | 3.2078 | 3.2078 |
| (0.48, 0.158, 0.278) | 0.2046 | 0.2046 | 3.2082 | 3.2082 |
| (0.488, 0.199, 0.179) | 0.2037 | 0.2037 | 3.2099 | 3.2099 |
| (0.449, 0.226, 0.307) | 0.2086 | 0.2086 | 3.2121 | 3.2121 |

Over all the bands, weighted by how near each level is to its edge, the root mean square miss is 0.1 meV. The series doesn't overshoot the calculated edges.

### Valleys and band edges

A valley is a minimum of a band's distance from the gap. Minima with a barrier of under 15 meV between them count as one valley, which is placed at a point of symmetry if it holds one, and its depth is that of its lowest point. These lie within 0.3 eV of their edge. Copies are those that symmetry makes, less any that are joined in that way, and more copies or bands hold more carriers at the same energy.

| Carriers | k | Depth (eV) | Copies | Bands |
| --- | --- | --- | --- | --- |
| holes | (0, 0.5, 0) | 0.000 | 1 | 1 |
| electrons | (0.5, 0, 0.5) | 0.000 | 1 | 1 |
| electrons | (0.5, 0, 0.5) | 0.259 | 1 | 1 |

The highest valence band is 0.11 eV wide among the calculated points, and the lowest conduction band 0.05 eV.

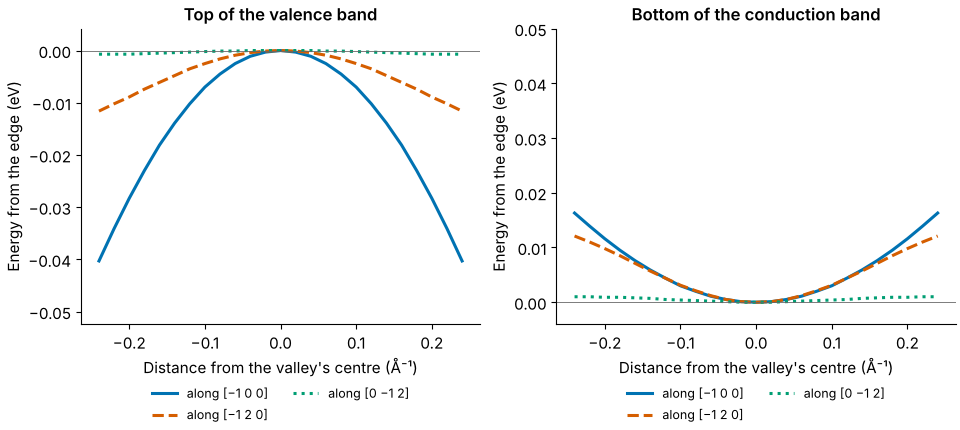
The interpolated bands of Be6Si2SeCl24 (F2) near each edge, in r²SCAN, along the three principal axes of that side's conductivity. Thick lines are the band at the edge, and thin ones any of the next three that come into view. The two panels have their own scales.

The band at the holes' edge, in eV from that edge, through k = (0, 0.5, 0):

| Distance (Å⁻¹) | Along [−1 0 0] | Along [−1 2 0] | Along [0 −1 2] |
| --- | --- | --- | --- |
| −0.24 | −0.0403 | −0.0116 | −0.0007 |
| −0.22 | −0.0341 | −0.0102 | −0.0007 |
| −0.20 | −0.0283 | −0.0089 | −0.0007 |
| −0.18 | −0.0230 | −0.0074 | −0.0006 |
| −0.16 | −0.0181 | −0.0061 | −0.0005 |
| −0.14 | −0.0139 | −0.0048 | −0.0004 |
| −0.12 | −0.0102 | −0.0035 | −0.0003 |
| −0.10 | −0.0070 | −0.0025 | −0.0002 |
| −0.08 | −0.0045 | −0.0016 | −0.0001 |
| −0.06 | −0.0025 | −0.0009 | −0.0001 |
| −0.04 | −0.0011 | −0.0004 | 0.0000 |
| −0.02 | −0.0003 | −0.0001 | 0.0000 |
| 0.00 | 0.0000 | 0.0000 | 0.0000 |
| 0.02 | −0.0003 | −0.0001 | 0.0000 |
| 0.04 | −0.0011 | −0.0004 | 0.0000 |
| 0.06 | −0.0025 | −0.0009 | −0.0001 |
| 0.08 | −0.0045 | −0.0016 | −0.0001 |
| 0.10 | −0.0070 | −0.0025 | −0.0002 |
| 0.12 | −0.0102 | −0.0035 | −0.0003 |
| 0.14 | −0.0139 | −0.0048 | −0.0004 |
| 0.16 | −0.0181 | −0.0061 | −0.0005 |
| 0.18 | −0.0230 | −0.0074 | −0.0006 |
| 0.20 | −0.0283 | −0.0089 | −0.0007 |
| 0.22 | −0.0341 | −0.0102 | −0.0007 |
| 0.24 | −0.0403 | −0.0116 | −0.0007 |

Its rise is its mean move away from the gap at ±0.04 Å⁻¹, and a parabola has m/mₑ = 3.81 eV Å² × k² over that rise. These masses are the fitted series' at this one point, and the next section's average over all the warm carriers.

| Along | Rise (meV) | Mass (mₑ) |
| --- | --- | --- |
| [−1 0 0] | 1.10 | 5.5 |
| [−1 2 0] | 0.40 | 15 |
| [0 −1 2] | 0.00 | flat |

The band at the electrons' edge, in eV from that edge, through k = (0.5, 0, 0.5):

| Distance (Å⁻¹) | Along [−1 0 0] | Along [−1 2 0] | Along [0 −1 2] |
| --- | --- | --- | --- |
| −0.24 | 0.0163 | 0.0121 | 0.0010 |
| −0.22 | 0.0139 | 0.0110 | 0.0010 |
| −0.20 | 0.0116 | 0.0098 | 0.0009 |
| −0.18 | 0.0095 | 0.0085 | 0.0009 |
| −0.16 | 0.0076 | 0.0071 | 0.0008 |
| −0.14 | 0.0059 | 0.0057 | 0.0007 |
| −0.12 | 0.0044 | 0.0044 | 0.0005 |
| −0.10 | 0.0030 | 0.0031 | 0.0004 |
| −0.08 | 0.0020 | 0.0021 | 0.0003 |
| −0.06 | 0.0011 | 0.0012 | 0.0002 |
| −0.04 | 0.0005 | 0.0005 | 0.0001 |
| −0.02 | 0.0001 | 0.0001 | 0.0000 |
| 0.00 | 0.0000 | 0.0000 | 0.0000 |
| 0.02 | 0.0001 | 0.0001 | 0.0000 |
| 0.04 | 0.0005 | 0.0005 | 0.0001 |
| 0.06 | 0.0011 | 0.0012 | 0.0002 |
| 0.08 | 0.0020 | 0.0021 | 0.0003 |
| 0.10 | 0.0030 | 0.0031 | 0.0004 |
| 0.12 | 0.0044 | 0.0044 | 0.0005 |
| 0.14 | 0.0059 | 0.0057 | 0.0007 |
| 0.16 | 0.0076 | 0.0071 | 0.0008 |
| 0.18 | 0.0095 | 0.0085 | 0.0009 |
| 0.20 | 0.0116 | 0.0098 | 0.0009 |
| 0.22 | 0.0139 | 0.0110 | 0.0010 |
| 0.24 | 0.0163 | 0.0121 | 0.0010 |

Its rises and masses are found in the same way.

| Along | Rise (meV) | Mass (mₑ) |
| --- | --- | --- |
| [−1 0 0] | 0.50 | 12 |
| [−1 2 0] | 0.50 | 12 |
| [0 −1 2] | 0.10 | flat |

### Effective masses

The mass that counts for conduction averages over every valley and band that the carriers occupy. With one time τ between collisions, σ = ne²τ/m, so the calculated σ/τ and n give the tensor 1/m without any knowledge of τ.

For holes at 300 K, BoltzTraP2 returned these densities and conductivities, with σ/τ in 10¹⁶ S/(m s):

| Fermi level into the band (eV) | Holes per cm³ | xx | xy | xz | yy | yz | zz |
| --- | --- | --- | --- | --- | --- | --- | --- |
| −0.280 | 1.43×10¹⁶ | 0.0057 | 0.0003 | 0.0000 | 0.0004 | 0.0000 | 0.0000 |
| −0.260 | 3.10×10¹⁶ | 0.0124 | 0.0007 | 0.0000 | 0.0010 | 0.0000 | 0.0000 |
| −0.240 | 6.73×10¹⁶ | 0.0268 | 0.0015 | 0.0000 | 0.0021 | 0.0000 | 0.0001 |
| −0.220 | 1.46×10¹⁷ | 0.0581 | 0.0033 | 0.0000 | 0.0045 | −0.0001 | 0.0002 |
| −0.200 | 3.16×10¹⁷ | 0.1259 | 0.0072 | −0.0001 | 0.0098 | −0.0002 | 0.0005 |
| −0.180 | 6.85×10¹⁷ | 0.2727 | 0.0156 | −0.0002 | 0.0213 | −0.0004 | 0.0010 |
| −0.160 | 1.48×10¹⁸ | 0.5907 | 0.0337 | −0.0005 | 0.0462 | −0.0008 | 0.0023 |
| −0.140 | 3.21×10¹⁸ | 1.2785 | 0.0729 | −0.0011 | 0.0998 | −0.0017 | 0.0049 |
| −0.120 | 6.94×10¹⁸ | 2.7622 | 0.1571 | −0.0023 | 0.2150 | −0.0036 | 0.0105 |
| −0.100 | 1.49×10¹⁹ | 5.9450 | 0.3362 | −0.0049 | 0.4601 | −0.0076 | 0.0226 |
| −0.080 | 3.20×10¹⁹ | 12.6918 | 0.7089 | −0.0102 | 0.9702 | −0.0161 | 0.0478 |
| −0.060 | 6.74×10¹⁹ | 26.6420 | 1.4496 | −0.0208 | 1.9844 | −0.0332 | 0.0984 |

Between those rows, the 1.0×10¹⁷ holes per cm³ of a net doping of 10¹⁷ have this σ/τ, in the same unit:

```
    0.039837     0.002278    -0.000033
    0.002278     0.003116    -0.000052
   -0.000033    -0.000052     0.000153
```

Dividing by ne²/mₑ = 0.2818, also in that unit, gives 1/m in 1/mₑ:

```
    0.14137     0.00808    -0.00012
    0.00808     0.01106    -0.00018
   -0.00012    -0.00018     0.00054
```

Its principal masses are 7.0 along [1 0 0], over 30 along [−1 2 0] and over 30 along [0 −1 2]. The conductivity mass of grains side by side is their harmonic mean, 19.6 mₑ. The Fermi level lies 0.230 eV from the edge, inside the gap, where one parabolic band of free electrons would hold 3.47×10¹⁵ per cm³. The density-of-states mass is therefore (1.00×10¹⁷/3.47×10¹⁵)^(2/3) = 9.40 mₑ.

With four different tenths of the k-points left out of the fit, though never the two at the edges, the conductivity mass is 19.61, 19.61, 19.62 and 19.62. Its largest change, 0.013 mₑ, is taken as the error from the sampling.

For electrons at 300 K, BoltzTraP2 returned these densities and conductivities, with σ/τ in 10¹⁶ S/(m s):

| Fermi level into the band (eV) | Electrons per cm³ | xx | xy | xz | yy | yz | zz |
| --- | --- | --- | --- | --- | --- | --- | --- |
| −0.290 | 1.45×10¹⁶ | 0.0013 | 0.0000 | 0.0000 | 0.0003 | 0.0000 | 0.0000 |
| −0.270 | 3.14×10¹⁶ | 0.0028 | 0.0000 | 0.0000 | 0.0007 | 0.0000 | 0.0000 |
| −0.250 | 6.80×10¹⁶ | 0.0061 | 0.0000 | 0.0000 | 0.0014 | 0.0000 | 0.0000 |
| −0.230 | 1.47×10¹⁷ | 0.0133 | 0.0001 | 0.0000 | 0.0031 | 0.0000 | 0.0001 |
| −0.210 | 3.20×10¹⁷ | 0.0288 | 0.0001 | 0.0000 | 0.0067 | 0.0000 | 0.0001 |
| −0.190 | 6.93×10¹⁷ | 0.0623 | 0.0003 | 0.0000 | 0.0146 | 0.0000 | 0.0003 |
| −0.170 | 1.50×10¹⁸ | 0.1350 | 0.0006 | 0.0001 | 0.0316 | 0.0001 | 0.0006 |
| −0.150 | 3.25×10¹⁸ | 0.2921 | 0.0012 | 0.0001 | 0.0683 | 0.0002 | 0.0013 |
| −0.130 | 7.03×10¹⁸ | 0.6313 | 0.0027 | 0.0003 | 0.1474 | 0.0005 | 0.0028 |
| −0.110 | 1.52×10¹⁹ | 1.3591 | 0.0058 | 0.0007 | 0.3165 | 0.0011 | 0.0060 |
| −0.090 | 3.26×10¹⁹ | 2.9032 | 0.0124 | 0.0015 | 0.6721 | 0.0022 | 0.0129 |
| −0.070 | 6.94×10¹⁹ | 6.0996 | 0.0263 | 0.0031 | 1.3952 | 0.0047 | 0.0272 |

Between those rows, the 1.0×10¹⁷ electrons per cm³ of a net doping of 10¹⁷ have this σ/τ, in the same unit:

```
    0.008996     0.000038     0.000005
    0.000038     0.002105     0.000007
    0.000005     0.000007     0.000040
```

Dividing by ne²/mₑ = 0.2818, also in that unit, gives 1/m in 1/mₑ:

```
    0.03193     0.00013     0.00002
    0.00013     0.00747     0.00002
    0.00002     0.00002     0.00014
```

Its principal masses are over 30 along [1 0 0], over 30 along [−1 2 0] and over 30 along [0 −1 2]. The conductivity mass of grains side by side is their harmonic mean, 75.9 mₑ, which says only that the band is flat and its carriers are localised. The Fermi level lies 0.240 eV from the edge, inside the gap, where one parabolic band of free electrons would hold 2.33×10¹⁵ per cm³. The density-of-states mass is therefore (1.00×10¹⁷/2.33×10¹⁵)^(2/3) = 12.3 mₑ.

With four different tenths of the k-points left out of the fit, though never the two at the edges, the conductivity mass is 75.86, 75.90, 75.87 and 75.87. Its largest change, 0.026 mₑ, is taken as the error from the sampling. BoltzTraP2's four fits and sums, for both carriers, took 14 s on 4 CPUs (Intel Xeon).

Hotter carriers reach further from the edge, where a band is no longer a parabola and other valleys begin:

| Carriers | T (K) | Lightest | Middle | Heaviest | Conductivity mass | Density-of-states mass |
| --- | --- | --- | --- | --- | --- | --- |
| holes | 300 | 7.05 | over 30 | over 30 | 19.6 | 9.40 |
| holes | 600 | 9.83 | over 30 | over 30 | 28.1 | 6.43 |
| holes | 900 | 13.0 | over 30 | over 30 | over 30 | 5.02 |
| electrons | 300 | over 30 | over 30 | over 30 | over 30 | 12.3 |
| electrons | 600 | over 30 | over 30 | over 30 | over 30 | 7.97 |
| electrons | 900 | over 30 | over 30 | over 30 | over 30 | 5.95 |

### Polarons

A carrier in a polar crystal polarises the ions round it, and drags that cloud along. The coupling comes from the gap between the electronic permittivity ε∞ and the static one ε₀, which were calculated with the infrared response:

```
    2.750     0.073    -0.017
    0.073     2.689     0.008
   -0.017     0.008     2.789
```

```
    3.672     0.291     0.082
    0.291     3.438     0.049
    0.082     0.049     4.076
```

For long waves along x, y and z the longitudinal modes are the zeros of ε(ω), and each contributes a part of 1/ε∞ − 1/ε₀, here divided by three for the mean over the directions. The strongest are:

| Wave along | Energy (meV) | Frequency (THz) | Part of 1/ε∞ − 1/ε₀ |
| --- | --- | --- | --- |
| z | 78.5 | 18.99 | 0.0116 |
| z | 66.7 | 16.13 | 0.0112 |
| x | 78.6 | 19.00 | 0.0108 |
| y | 79.5 | 19.21 | 0.0099 |
| x | 35.4 | 8.55 | 0.0078 |
| x | 62.4 | 15.10 | 0.0041 |
| x | 78.2 | 18.90 | 0.0040 |
| y | 34.4 | 8.32 | 0.0036 |
| z | 78.2 | 18.91 | 0.0030 |
| y | 77.1 | 18.65 | 0.0026 |
| y | 76.6 | 18.51 | 0.0024 |
| z | 34.3 | 8.29 | 0.0023 |
| y | 46.1 | 11.16 | 0.0020 |
| z | 76.1 | 18.41 | 0.0019 |
| z | 75.9 | 18.34 | 0.0016 |
| y | 61.3 | 14.81 | 0.0009 |
| y | 15.5 | 3.76 | 0.0008 |
| x | 35.7 | 8.63 | 0.0008 |
| y | 27.1 | 6.55 | 0.0007 |
| z | 73.7 | 17.82 | 0.0007 |
| z | 74.9 | 18.11 | 0.0007 |
| y | 77.9 | 18.84 | 0.0006 |
| x | 13.1 | 3.16 | 0.0005 |
| z | 27.1 | 6.54 | 0.0005 |

All of them add up to 0.0952. They are replaced by the one phonon that a slow carrier would absorb as often, which is 50.1 meV at 300 K.

The electrons have a mass over 30, so they are localised already, and the models of a polaron and a hydrogen-like dopant don't apply to them.

For holes, with their conductivity mass at 300 K, Fröhlich's coupling is α = (1/ε∞ − 1/ε₀) √(m Ry/ħω) = 0.0952 × √(19.6 × 13.606/0.0501) = 6.94. Feynman's model ties the carrier by a spring to a second particle that stands for the cloud, and chooses its two frequencies v and w, in units of ω, to make the energy least. At 0 K they are 5.73 and 1.62, which binds the polaron by 402 meV. At 300 K the free energy is least for 8.93 and 2.13. The length √(ħ/mω) is 2.8 Å, so the radius is 2.8 × √(3v/(2(v² − w²))) = 1.2 Å. That is under 5 Å, no more than a few bonds, so the continuum fails: its binding isn't to be believed, and its mass and mobility aren't given. Such a carrier is likely to trap itself on one site and move by hopping.

| Carriers | T (K) | Phonon (meV) | α | v | w | Radius (Å) |
| --- | --- | --- | --- | --- | --- | --- |
| holes | 300 | 50.1 | 6.94 | 8.93 | 2.13 | 1.2 |
| holes | 600 | 52.8 | 6.77 | 11.65 | 4.29 | 1.0 |
| holes | 900 | 53.1 | 6.74 | 14.96 | 6.89 | 0.96 |

The model takes one round, parabolic band, with its mass at 300 K in every row, and one phonon, and leaves out the short-range pull of the lattice, which can trap a carrier even where the radius is large.

### The undoped crystal, and its dopants

A band holds carriers as N = 2(m kT/2πħ²)^(3/2) levels at its edge would, with m the density-of-states mass above. Heat then excites nᵢ = √(N_c N_v) exp(−E_g/2kT) of each kind. The gap is 2.891 + 2.532 = 5.423 eV, with the correction from the dielectric-dependent hybrid of r²SCAN, and is kept at its value for atoms at rest. Hybrids differ in how much exact exchange they mix in, and so in the gap. In the calculation of this polymorph's optics, HSE06 widens it by 3.699 − 2.889 = 0.810 eV. That would multiply nᵢ at 300 K by exp((2.532 − 0.810) eV/2kT), which is about 2.9×10¹⁴, and shows how uncertain nᵢ is.

| T (K) | N_c (per cm³) | N_v (per cm³) | E_g/2kT | nᵢ (per cm³) | Fermi level above the valence top (eV) |
| --- | --- | --- | --- | --- | --- |
| 300 | 1.08×10²¹ | 7.24×10²⁰ | 104.88 | 2.50×10⁻²⁵ | 2.706 |
| 600 | 1.60×10²¹ | 1.16×10²¹ | 52.44 | 0.0229 | 2.703 |
| 900 | 1.89×10²¹ | 1.47×10²¹ | 34.96 | 1.09×10⁶ | 2.701 |

A singly charged acceptor that kept the band's shape would hold one of its holes as a hydrogen atom does. With the mean static permittivity of 3.728, it is bound by 13.606 eV × 19.6/3.728² = 19200 meV, at a radius of 0.529 Å × 3.728/19.6 = 0.10 Å. That is under 5 Å, too small for this picture, so the real level depends on the dopant and is likely to be deep.

### Limits

A mass's error bar is its largest change when a tenth of the k-points is left out of the fit. That covers the sampling alone, and not the functional or the model. Spin–orbit coupling is left out of F2-1, though heavy elements make up much of a band edge in the run that relaxed the cell, so that side's mass is uncertain. No Boltzmann mobility is given for holes. The holes' conductivity mass is over 3 electron masses, so they would go only about an atomic spacing between collisions, and band transport doesn't describe them. No Boltzmann mobility is given for electrons. The electrons' conductivity mass is over 3 electron masses, so they would go only about an atomic spacing between collisions, and band transport doesn't describe them. Whether the crystal can be doped is a question for its defects.
